# Thermoelectric transport: Zn3Ag2As2O9, polymorph F2

The bands are VASP's, in r²SCAN, with a Hubbard U where the polymorph has one.

The nominal charges in Zn3Ag2As2O9 are Zn +2, Ag +1, As +5 and O -2.

## Thermoelectric transport in Zn3Ag2As2O9 (F2)

The values are those of state F2-1, which stands for the polymorph. The bands, and any rates of scattering, are those of the calculation of the carriers.

### From the bands alone

The Seebeck coefficient S is the mean entropy that a carrier takes with it, over its charge. It depends on how the time between collisions changes with energy, and not on its size, so with few carriers, all of one kind, the bands nearly settle it. Rigid bands are filled to each doping. Two simple models show how much it hangs on the scattering: one time for all carriers, and a rate in proportion to the density of states, as sound waves give. σ/τ is the conductivity for each second of that one time. A mean S is tr(σS)/tr σ, in which each direction counts by its conductivity, so off-diagonal terms can put it outside the three entries shown. The second model's rate can turn the sign of S, which is that model's doing and no prediction. Where heat excites about as many carriers as the doping gives, electrons and holes cancel in S, which then hangs on the gap and on the ratio of their times.

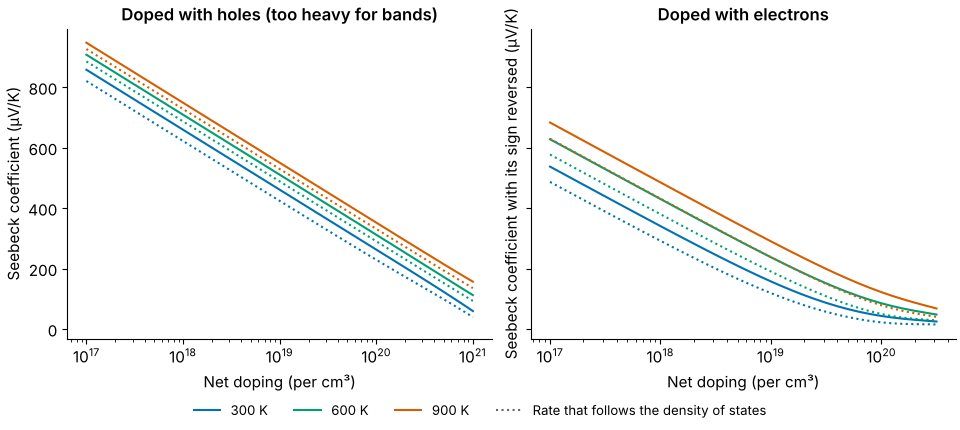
The Seebeck coefficient of Zn3Ag2As2O9 (F2) from its bands alone, for grains side by side. Solid lines give every carrier the same time between collisions, and dotted ones a rate of scattering in proportion to the density of states. Where the carriers are too heavy for bands, the values are only formal.

With holes, which are too heavy for band transport, so that these are formal values, BoltzTraP2's sums give the following, with S in μV/K:

| T (K) | Net doping per cm³ | Fermi level into the band (eV) | S xx | S yy | S zz | Mean S | Mean S in the second model | σ/τ (S/(m s)) |
| --- | --- | --- | --- | --- | --- | --- | --- | --- |
| 300 | 10¹⁷ | −0.206 | +839 | +878 | +848 | +858 | +820 | 4.27×10¹⁴ |
| 300 | 3×10¹⁷ | −0.177 | +745 | +783 | +753 | +763 | +726 | 1.28×10¹⁵ |
| 300 | 10¹⁸ | −0.146 | +641 | +680 | +650 | +659 | +622 | 4.27×10¹⁵ |
| 300 | 3×10¹⁸ | −0.118 | +546 | +585 | +555 | +565 | +527 | 1.28×10¹⁶ |
| 300 | 10¹⁹ | −0.086 | +443 | +481 | +451 | +461 | +424 | 4.26×10¹⁶ |
| 300 | 3×10¹⁹ | −0.057 | +349 | +387 | +356 | +366 | +330 | 1.27×10¹⁷ |
| 300 | 10²⁰ | −0.024 | +247 | +283 | +251 | +263 | +229 | 4.12×10¹⁷ |
| 300 | 3×10²⁰ | +0.010 | +157 | +189 | +153 | +168 | +139 | 1.15×10¹⁸ |
| 300 | 10²¹ | +0.061 | +73 | +81 | +34 | +59 | +39 | 2.85×10¹⁸ |
| 600 | 10¹⁷ | −0.466 | +916 | +916 | +897 | +907 | +885 | 2.49×10¹⁴ |
| 600 | 3×10¹⁷ | −0.409 | +822 | +821 | +802 | +813 | +791 | 7.48×10¹⁴ |
| 600 | 10¹⁸ | −0.347 | +718 | +718 | +698 | +709 | +687 | 2.49×10¹⁵ |
| 600 | 3×10¹⁸ | −0.290 | +623 | +623 | +604 | +614 | +592 | 7.48×10¹⁵ |
| 600 | 10¹⁹ | −0.228 | +519 | +519 | +500 | +511 | +488 | 2.49×10¹⁶ |
| 600 | 3×10¹⁹ | −0.170 | +425 | +424 | +405 | +416 | +394 | 7.42×10¹⁶ |
| 600 | 10²⁰ | −0.106 | +322 | +320 | +301 | +312 | +290 | 2.42×10¹⁷ |
| 600 | 3×10²⁰ | −0.045 | +230 | +223 | +206 | +217 | +196 | 6.82×10¹⁷ |
| 600 | 10²¹ | +0.033 | +134 | +113 | +104 | +112 | +93 | 1.81×10¹⁸ |
| 900 | 10¹⁷ | −0.744 | +959 | +942 | +948 | +947 | +926 | 1.66×10¹⁴ |
| 900 | 3×10¹⁷ | −0.659 | +865 | +848 | +853 | +852 | +832 | 4.98×10¹⁴ |
| 900 | 10¹⁸ | −0.566 | +761 | +744 | +750 | +749 | +728 | 1.66×10¹⁵ |
| 900 | 3×10¹⁸ | −0.481 | +666 | +649 | +655 | +654 | +633 | 4.98×10¹⁵ |
| 900 | 10¹⁹ | −0.387 | +563 | +545 | +551 | +550 | +529 | 1.66×10¹⁶ |
| 900 | 3×10¹⁹ | −0.301 | +468 | +451 | +457 | +456 | +435 | 4.95×10¹⁶ |
| 900 | 10²⁰ | −0.207 | +365 | +346 | +353 | +352 | +331 | 1.62×10¹⁷ |
| 900 | 3×10²⁰ | −0.118 | +271 | +251 | +260 | +258 | +237 | 4.65×10¹⁷ |
| 900 | 10²¹ | −0.011 | +171 | +144 | +165 | +157 | +135 | 1.32×10¹⁸ |

With four different tenths of the k-points left out of the fit, the mean S at 300 K and 10¹⁹ holes per cm³ is +460.2, +461.3, +458.9 and +459.2.

With electrons, BoltzTraP2's sums give the following, with S in μV/K:

| T (K) | Net doping per cm³ | Fermi level into the band (eV) | S xx | S yy | S zz | Mean S | Mean S in the second model | σ/τ (S/(m s)) |
| --- | --- | --- | --- | --- | --- | --- | --- | --- |
| 300 | 10¹⁷ | −0.096 | −537 | −536 | −538 | −537 | −487 | 9.12×10¹⁵ |
| 300 | 3×10¹⁷ | −0.068 | −443 | −442 | −444 | −443 | −393 | 2.73×10¹⁶ |
| 300 | 10¹⁸ | −0.035 | −341 | −340 | −341 | −341 | −292 | 9.10×10¹⁶ |
| 300 | 3×10¹⁸ | −0.002 | −250 | −249 | −250 | −250 | −204 | 2.72×10¹⁷ |
| 300 | 10¹⁹ | +0.043 | −157 | −157 | −158 | −157 | −119 | 8.98×10¹⁷ |
| 300 | 3×10¹⁹ | +0.108 | −89 | −90 | −89 | −89 | −59 | 2.62×10¹⁸ |
| 300 | 10²⁰ | +0.241 | −43 | −44 | −43 | −43 | −22 | 7.99×10¹⁸ |
| 300 | 3×10²⁰ | +0.468 | −26 | −22 | −28 | −25 | −15 | 2.16×10¹⁹ |
| 600 | 10¹⁷ | −0.248 | −628 | −628 | −628 | −628 | −577 | 8.74×10¹⁵ |
| 600 | 3×10¹⁷ | −0.191 | −533 | −534 | −533 | −533 | −483 | 2.62×10¹⁶ |
| 600 | 10¹⁸ | −0.128 | −430 | −430 | −430 | −430 | −380 | 8.73×10¹⁶ |
| 600 | 3×10¹⁸ | −0.068 | −336 | −337 | −337 | −337 | −287 | 2.61×10¹⁷ |
| 600 | 10¹⁹ | +0.004 | −237 | −238 | −237 | −238 | −190 | 8.64×10¹⁷ |
| 600 | 3×10¹⁹ | +0.087 | −155 | −156 | −154 | −155 | −112 | 2.53×10¹⁸ |
| 600 | 10²⁰ | +0.231 | −86 | −84 | −86 | −85 | −50 | 7.86×10¹⁸ |
| 600 | 3×10²⁰ | +0.463 | −50 | −45 | −53 | −49 | −29 | 2.16×10¹⁹ |
| 900 | 10¹⁷ | −0.423 | −683 | −683 | −684 | −683 | −629 | 8.38×10¹⁵ |
| 900 | 3×10¹⁷ | −0.337 | −588 | −588 | −589 | −589 | −535 | 2.51×10¹⁶ |
| 900 | 10¹⁸ | −0.243 | −485 | −485 | −486 | −485 | −432 | 8.37×10¹⁶ |
| 900 | 3×10¹⁸ | −0.156 | −391 | −391 | −392 | −391 | −338 | 2.51×10¹⁷ |
| 900 | 10¹⁹ | −0.054 | −290 | −290 | −291 | −290 | −238 | 8.30×10¹⁷ |
| 900 | 3×10¹⁹ | +0.052 | −203 | −202 | −204 | −203 | −153 | 2.45×10¹⁸ |
| 900 | 10²⁰ | +0.213 | −123 | −119 | −124 | −122 | −78 | 7.73×10¹⁸ |
| 900 | 3×10²⁰ | +0.454 | −69 | −68 | −73 | −70 | −42 | 2.15×10¹⁹ |

With four different tenths of the k-points left out of the fit, the mean S at 300 K and 10¹⁹ electrons per cm³ is −157.5, −157.0, −156.9 and −157.9.

### Limits

The error bar on a Seebeck coefficient from the bands alone is its largest change when a tenth of the k-points is left out of the fit. That covers the sampling alone, and not the functional or the model. Spin–orbit coupling is left out of F2-1, though heavy elements make up much of a band edge in the run that relaxed the cell, so that side's mass is uncertain. No power factor is given for holes. The holes' conductivity mass is over 3 electron masses, so they would go only about an atomic spacing between collisions, and band transport doesn't describe them. No power factor is given for electrons. It would need the static permittivity and the elastic constants of this cell from DFT. The holes are so heavy that they may hop, and the Seebeck coefficient of a band then doesn't apply. The bands are taken as rigid, and as they are at 0 K. Whether the crystal can be doped so far, or survives these temperatures, isn't decided here.
